# Bound pairs of defects: Y2Si3Se3F30, polymorph F2

The nominal charges in Y2Si3Se3F30 are Y +3, Si +4, Se +4 and F -1.

Defects of opposite charge attract, and two antisites that undo each other can sit side by side. So the cheapest neutral exchanges or pairs of vacancies were put in one cell and relaxed, the first on its chosen site and the second on the nearest site of its kind. A vacancy near its own interstitial wasn't tried. Such a pair may heal, but where it doesn't it can be much cheaper than the two apart. Such a cell is neutral, but its dipole still meets its images. That is taken away as for two point charges, of the size that the two have when apart, in the static permittivity, and half of it joins the error bar, taken at their nominal charges if those are larger.

The supercell of 114 atoms, the settings of VASP's r²SCAN+rVV10, the formation energy and the crystal's chemical potentials are those of the native point defects. There the perfect cell's energy was −919.8946 eV, and HSE06's band edges gave E_v = −3.197 eV and a gap of 6.73 eV.

## The Se-on-Si antisite with the Si-on-Se antisite

The two sites are 4.25 Å apart in the perfect crystal. VASP printed this energy after each step of the relaxation, in eV, and then these last iterations.

```
   1 F= -.90796712E+03 E0= -.90796712E+03  d E =-.447231E-17
   1 F= -.91353966E+03 E0= -.91353966E+03  d E =-.913540E+03
   2 F= -.91614894E+03 E0= -.91614894E+03  d E =-.916149E+03
   3 F= -.91675654E+03 E0= -.91675654E+03  d E =-.916757E+03
   4 F= -.91659035E+03 E0= -.91659035E+03  d E =-.916590E+03
   5 F= -.91722617E+03 E0= -.91722617E+03  d E =-.917226E+03
   6 F= -.91735302E+03 E0= -.91735302E+03  d E =-.917353E+03
   7 F= -.91734113E+03 E0= -.91734113E+03  d E =-.917341E+03
   8 F= -.91779677E+03 E0= -.91779677E+03  d E =-.917797E+03
   9 F= -.91784895E+03 E0= -.91784895E+03  d E =-.917849E+03
  10 F= -.91828942E+03 E0= -.91828942E+03  d E =-.918289E+03
  11 F= -.91822901E+03 E0= -.91822901E+03  d E =-.918229E+03
  12 F= -.91853490E+03 E0= -.91853490E+03  d E =-.918535E+03
  13 F= -.91869734E+03 E0= -.91869734E+03  d E =-.918697E+03
  14 F= -.91864048E+03 E0= -.91864048E+03  d E =-.918640E+03
  15 F= -.91879846E+03 E0= -.91879846E+03  d E =-.918798E+03
  16 F= -.91883605E+03 E0= -.91883605E+03  d E =-.918836E+03
  17 F= -.91886953E+03 E0= -.91886953E+03  d E =-.918870E+03
  18 F= -.91888057E+03 E0= -.91888057E+03  d E =-.918881E+03
  19 F= -.91889558E+03 E0= -.91889558E+03  d E =-.918896E+03
  20 F= -.91890692E+03 E0= -.91890692E+03  d E =-.918907E+03
  21 F= -.91892013E+03 E0= -.91892013E+03  d E =-.918920E+03
  22 F= -.91893252E+03 E0= -.91893252E+03  d E =-.918933E+03
  23 F= -.91894104E+03 E0= -.91894104E+03  d E =-.918941E+03
  24 F= -.91894577E+03 E0= -.91894577E+03  d E =-.918946E+03
  25 F= -.91895025E+03 E0= -.91895025E+03  d E =-.918950E+03
  26 F= -.91895183E+03 E0= -.91895183E+03  d E =-.918952E+03
  27 F= -.91895687E+03 E0= -.91895687E+03  d E =-.918957E+03
  28 F= -.91896017E+03 E0= -.91896017E+03  d E =-.918960E+03
  29 F= -.91896398E+03 E0= -.91896398E+03  d E =-.918964E+03
  30 F= -.91897079E+03 E0= -.91897079E+03  d E =-.918971E+03
  31 F= -.91898333E+03 E0= -.91898333E+03  d E =-.918983E+03
  32 F= -.91900231E+03 E0= -.91900231E+03  d E =-.919002E+03
  33 F= -.91901545E+03 E0= -.91901545E+03  d E =-.919015E+03
  34 F= -.91899166E+03 E0= -.91899166E+03  d E =-.918992E+03
  35 F= -.91903057E+03 E0= -.91903057E+03  d E =-.919031E+03
  36 F= -.91908083E+03 E0= -.91908083E+03  d E =-.919081E+03
  37 F= -.91912878E+03 E0= -.91912878E+03  d E =-.919129E+03
  38 F= -.91917647E+03 E0= -.91917647E+03  d E =-.919176E+03
  39 F= -.91917594E+03 E0= -.91917594E+03  d E =-.919176E+03
  40 F= -.91921359E+03 E0= -.91921359E+03  d E =-.919214E+03
  41 F= -.91922531E+03 E0= -.91922531E+03  d E =-.919225E+03
  42 F= -.91925041E+03 E0= -.91925041E+03  d E =-.919250E+03
  43 F= -.91925408E+03 E0= -.91925408E+03  d E =-.919254E+03
  44 F= -.91927342E+03 E0= -.91927342E+03  d E =-.919273E+03
  45 F= -.91927861E+03 E0= -.91927861E+03  d E =-.919279E+03
  46 F= -.91928706E+03 E0= -.91928706E+03  d E =-.919287E+03
  47 F= -.91928895E+03 E0= -.91928895E+03  d E =-.919289E+03
  48 F= -.91929642E+03 E0= -.91929642E+03  d E =-.919296E+03
  49 F= -.91929919E+03 E0= -.91929919E+03  d E =-.919299E+03
  50 F= -.91930520E+03 E0= -.91930520E+03  d E =-.919305E+03
  51 F= -.91930634E+03 E0= -.91930634E+03  d E =-.919306E+03
  52 F= -.91931070E+03 E0= -.91931070E+03  d E =-.919311E+03
  53 F= -.91931324E+03 E0= -.91931324E+03  d E =-.919313E+03
  54 F= -.91931722E+03 E0= -.91931722E+03  d E =-.919317E+03
  55 F= -.91931963E+03 E0= -.91931963E+03  d E =-.919320E+03
  56 F= -.91932250E+03 E0= -.91932250E+03  d E =-.919322E+03
  57 F= -.91932519E+03 E0= -.91932519E+03  d E =-.919325E+03
  58 F= -.91932806E+03 E0= -.91932806E+03  d E =-.919328E+03
  59 F= -.91932899E+03 E0= -.91932899E+03  d E =-.919329E+03
   1 F= -.91932895E+03 E0= -.91932895E+03  d E =-.539845E-11

       N       E                     dE             d eps       ncg     rms          rms(c)
DAV:   1    -0.919328959841E+03   -0.91933E+03   -0.55420E-04   570   0.115E-01    0.360E-02
DAV:   2    -0.919328977478E+03   -0.17638E-04   -0.23046E-04   450   0.409E-02    0.253E-02
DAV:   3    -0.919328966819E+03    0.10659E-04   -0.10743E-04   450   0.292E-02    0.128E-02
DAV:   4    -0.919328950189E+03    0.16631E-04   -0.23169E-05   450   0.157E-02
   1 F= -.91932895E+03 E0= -.91932895E+03  d E =-.539845E-11

  free  energy   TOTEN  =      -919.32895019 eV
  energy  without entropy=     -919.32895019  energy(sigma->0) =     -919.32895019
```

With the other k-point the same atoms gave this.

```
   1 F= -.91941662E+03 E0= -.91941662E+03  d E =-.463033E-43
```

Among the native defects, the two relaxed states gave these values.

| State | E_defect − E_perfect (eV) | Far atoms' constant (V) | E_corr (eV) | E_f against the pure elements, at E_F = 0 (eV) |
|---|---|---|---|---|
| Se-on-Si antisite at 0 | 2.217 | 0.000 | 0.000 | 7.67 |
| Si-on-Se antisite at 0 | −1.594 | 0.000 | 0.000 | −7.05 |

The pair's cell lies −919.3289 − (−919.8946) = 0.566 eV from the perfect one, and its largest force ended at 0.234 eV/Å. The relaxation and the second sampling of k took 43 min of wall time on 60 CPU cores. Far apart the two are cheapest at charges 0 and 0, where they cost (2.217) + (0.000) + (−1.594) + (0.000) = 0.623 eV, counting each one's difference and its correction. Their binding energy is 0.623 − (0.566) = 0.06 ± 0.04 eV, where a positive value means that they attract. The error bar covers the k-points, the corrections and the three relaxations, and leaves out strain between images and the functional. An exchange adds and removes nothing, so the pair costs 0.57 eV under any conditions.

## The Se-on-Y antisite with the Y-on-Se antisite

The two sites are 3.91 Å apart in the perfect crystal. VASP printed this energy after each step of the relaxation, in eV, and then these last iterations.

```
   1 F= -.90714577E+03 E0= -.90714349E+03  d E =-.454386E-02
   1 F= -.91296511E+03 E0= -.91296278E+03  d E =-.912965E+03
   2 F= -.91422647E+03 E0= -.91422647E+03  d E =-.914226E+03
   3 F= -.91425475E+03 E0= -.91425475E+03  d E =-.914255E+03
   4 F= -.91463876E+03 E0= -.91463876E+03  d E =-.914639E+03
   5 F= -.91441632E+03 E0= -.91441632E+03  d E =-.914416E+03
   6 F= -.91498276E+03 E0= -.91498276E+03  d E =-.914983E+03
   7 F= -.91450342E+03 E0= -.91450342E+03  d E =-.914503E+03
   8 F= -.91512022E+03 E0= -.91512022E+03  d E =-.915120E+03
   9 F= -.91516957E+03 E0= -.91516957E+03  d E =-.915170E+03
  10 F= -.91523941E+03 E0= -.91523941E+03  d E =-.915239E+03
  11 F= -.91527490E+03 E0= -.91527490E+03  d E =-.915275E+03
  12 F= -.91531741E+03 E0= -.91531741E+03  d E =-.915317E+03
  13 F= -.91534301E+03 E0= -.91534301E+03  d E =-.915343E+03
  14 F= -.91536658E+03 E0= -.91536658E+03  d E =-.915367E+03
  15 F= -.91537585E+03 E0= -.91537585E+03  d E =-.915376E+03
  16 F= -.91539383E+03 E0= -.91539383E+03  d E =-.915394E+03
  17 F= -.91539471E+03 E0= -.91539471E+03  d E =-.915395E+03
  18 F= -.91540487E+03 E0= -.91540487E+03  d E =-.915405E+03
  19 F= -.91538757E+03 E0= -.91538757E+03  d E =-.915388E+03
  20 F= -.91541065E+03 E0= -.91541065E+03  d E =-.915411E+03
  21 F= -.91540012E+03 E0= -.91540012E+03  d E =-.915400E+03
  22 F= -.91541747E+03 E0= -.91541747E+03  d E =-.915417E+03
  23 F= -.91541381E+03 E0= -.91541381E+03  d E =-.915414E+03
  24 F= -.91542013E+03 E0= -.91542013E+03  d E =-.915420E+03
  25 F= -.91539145E+03 E0= -.91539145E+03  d E =-.915391E+03
  26 F= -.91542458E+03 E0= -.91542458E+03  d E =-.915425E+03
  27 F= -.91541398E+03 E0= -.91541398E+03  d E =-.915414E+03
  28 F= -.91542980E+03 E0= -.91542980E+03  d E =-.915430E+03
  29 F= -.91542926E+03 E0= -.91542926E+03  d E =-.915429E+03
  30 F= -.91543255E+03 E0= -.91543255E+03  d E =-.915433E+03
  31 F= -.91542916E+03 E0= -.91542916E+03  d E =-.915429E+03
  32 F= -.91543574E+03 E0= -.91543574E+03  d E =-.915436E+03
  33 F= -.91539239E+03 E0= -.91539239E+03  d E =-.915392E+03
  34 F= -.91543576E+03 E0= -.91543576E+03  d E =-.915436E+03
  35 F= -.91543026E+03 E0= -.91543026E+03  d E =-.915430E+03
   1 F= -.91543056E+03 E0= -.91543056E+03  d E =-.661199E-18

       N       E                     dE             d eps       ncg     rms          rms(c)
DAV:   1    -0.915430555907E+03   -0.91543E+03   -0.21868E-05   435   0.691E-03    0.525E-03
DAV:   2    -0.915430559248E+03   -0.33410E-05   -0.45778E-06   405   0.323E-03    0.528E-03
DAV:   3    -0.915430559018E+03    0.23055E-06   -0.17206E-06   405   0.176E-03
   1 F= -.91543056E+03 E0= -.91543056E+03  d E =-.661199E-18

  free  energy   TOTEN  =      -915.43055902 eV
  energy  without entropy=     -915.43055902  energy(sigma->0) =     -915.43055902
```

With the other k-point the same atoms gave this.

```
   1 F= -.91551737E+03 E0= -.91551737E+03  d E =-.597223E-18
```

Among the native defects, the two relaxed states gave these values.

| State | E_defect − E_perfect (eV) | Far atoms' constant (V) | E_corr (eV) | E_f against the pure elements, at E_F = 0 (eV) |
|---|---|---|---|---|
| Se-on-Y antisite at +1 | 18.465 | 0.062 | 0.303 | 9.69 |
| Y-on-Se antisite at −1 | −14.849 | 0.017 | 0.382 | −5.39 |

The pair's cell lies −915.4306 − (−919.8946) = 4.464 eV from the perfect one, and its largest force ended at 0.181 eV/Å. The relaxation and the second sampling of k took 31 min of wall time on 60 CPU cores. Far apart the two are cheapest at charges +1 and −1, where they cost (18.465) + (0.303) + (−14.849) + (0.382) = 4.301 eV, counting each one's difference and its correction. Two such point charges attract by 0.811 eV among their images and by 0.738 eV alone, so +0.072 eV is added to the pair's cell. Their binding energy is 4.301 − (4.536) = −0.24 ± 0.24 eV, where a positive value means that they attract. The error bar covers the k-points, the corrections and the three relaxations, and leaves out strain between images and the functional. An exchange adds and removes nothing, so the pair costs 4.54 eV under any conditions.

At the undoped crystal's Fermi level at 600 K a lone defect can take another charge. In their lowest charges there, the two cost 4.30 eV when F-rich and 3.94 eV when F-poor, so against those the neutral pair is bound by −0.24 and −0.60 eV. A charged pair wasn't tried, and could bind more.

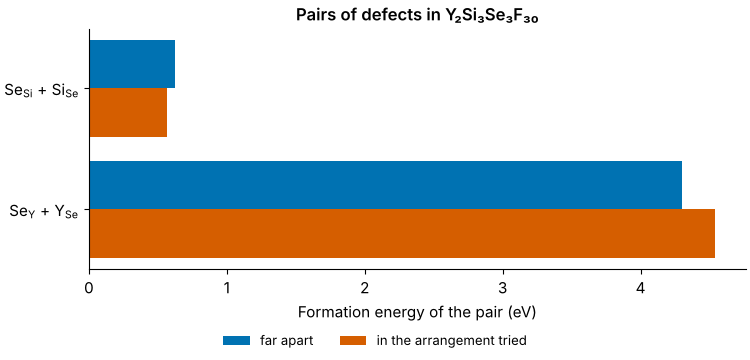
Each neutral pair's formation energy with its two defects far apart, and with the second on the nearest site of its kind to the first one's chosen site, which needn't be the closest pair in the crystal. The difference is their binding energy. A subscript is the site.

One arrangement of each pair was tried: the first defect on its chosen site, and the second on the nearest to that, which needn't be its own best. Another may bind more strongly.
